# Adsorption of small molecules: Sc5Sb2H21, polymorph S11

The nominal charges in Sc5Sb2H21 are Sc +3, Sb +3 and H -1.

## Set-up

The slabs are cut from polymorph S11, as DFT relaxed it. Its indices are those of the surface energies.

The adsorption energy is E = E_both − E_slab − E_molecule, which is negative where the molecule binds. It bears on how the crystal takes to air, and on its use as a sensor or a catalyst.

The face is (001), on its best cut. It is the upper side of the (001) slab, whose other side differs and isn't searched. It is in a slab of 112 atoms whose surface cell is 11.90 by 6.55 Å at 90.0°, with one molecule in it. The sites are searched in PET-MAD, an open machine-learned potential trained on r²SCAN, with the D3 dispersion correction added. In each try the molecule is turned at random, lowered at a random place until it touches, and relaxed together with 18 of the slab's atoms. Those over 4 Å under the top are held. Water is also started split, as OH and H. A molecule counts as split if its own bonds have changed. After each try the molecule is taken away and the face relaxed again. If that lies over 0.05 eV under the clean face, the molecule has also set off a change of the face, and E_slab is the changed face's energy. A try doesn't count if it gains over 6 eV, if it only swaps an H with the slab, or if the molecule or a piece of it ends over 4.5 Å from the slab.

## The search

PET-MAD returned −486.6189 eV for the clean slab, and the following for the molecules alone.

| Molecule | Energy (eV) | Bonds (Å) |
| --- | --- | --- |
| H₂O | −15.3019 | O–H 0.96, O–H 0.96 |
| CO₂ | −24.7570 | C–O 1.16, C–O 1.16 |
| CO | −16.0395 | O–C 1.13 |
| NH₃ | −20.7768 | N–H 1.01, N–H 1.01, N–H 1.01 |

### H₂O

The contacts are the shortest distance from each of the molecule's elements to the slab, and name the molecule's atom first. The height is its mean above the face's outermost atom.

| Started | Ended | Energy (eV) | E_slab (eV) | Adsorption energy (eV) | Its bonds (Å) | Closest contacts (Å) | Height (Å) | Face's largest move (Å) | Counts |
| --- | --- | --- | --- | --- | --- | --- | --- | --- | --- |
| split | whole | −502.3209 | −486.6189 | −0.400 | O–H 0.96, O–H 0.96 | H–H 2.27, O–H 2.64 | −3.30 | 1.41 | yes |
| split | split | −502.3203 | −486.6189 | −0.399 | O–H 0.96 | H–H 0.75, O–H 0.96 | −3.80 | 2.06 | no: it only swapped an H with the slab |
| split | split | −502.3180 | −486.6189 | −0.397 | O–H 0.96 | H–H 0.74, O–H 0.96 | −2.30 | 1.43 | no: it only swapped an H with the slab |
| whole | whole | −502.1723 | −486.6189 | −0.251 | O–H 0.96, O–H 0.96 | H–H 2.16, O–H 2.66 | −0.35 | 1.76 | yes |
| whole | whole | −502.1505 | −486.6189 | −0.230 | O–H 0.96, O–H 0.96 | H–H 2.28, O–H 2.43 | −2.48 | 1.29 | yes |
| split | whole | −502.1875 | −486.6712 | −0.214 | O–H 0.96, O–H 0.96 | H–H 2.32, O–H 2.46 | −2.10 | 2.06 | yes |
| split | split | −502.1231 | −486.6189 | −0.202 | O–H 0.96 | H–H 0.74, O–H 0.96 | −0.43 | 2.03 | no: it only swapped an H with the slab |
| whole | whole | −502.1845 | −486.7080 | −0.175 | O–H 0.96, O–H 0.96 | H–H 2.41, O–H 2.71 | −1.94 | 1.66 | yes |
| whole | whole | −502.1490 | −486.6803 | −0.167 | O–H 0.96, O–H 0.96 | H–H 2.26, O–H 2.80 | −0.18 | 1.72 | yes |
| whole | whole | −502.1677 | −486.7015 | −0.164 | O–H 0.96, O–H 0.96 | H–H 2.24, O–H 2.58 | −1.61 | 1.93 | yes |
| whole | whole | −502.2120 | −486.7512 | −0.159 | O–H 0.96, O–H 0.96 | H–H 2.33, O–H 2.62 | −2.67 | 1.87 | yes |
| split | whole | −502.0695 | −486.6189 | −0.149 | O–H 0.96, O–H 0.96 | H–H 2.31, O–H 2.58 | −2.42 | 1.74 | yes |
| split | split | −502.0467 | −486.6189 | −0.126 | O–H 0.96 | H–H 0.74, O–H 0.96 | −0.60 | 1.89 | no: it only swapped an H with the slab |
| whole | whole | −502.0426 | −486.6189 | −0.122 | O–H 0.96, O–H 0.96 | H–H 2.42, O–H 3.35 | 1.18 | 0.93 | yes |
| whole | whole | −502.0839 | −486.6703 | −0.112 | O–H 0.96, O–H 0.96 | H–H 2.38, O–H 2.80 | 0.72 | 0.95 | yes |
| whole | whole | −502.0238 | −486.6189 | −0.103 | O–H 0.96, O–H 0.96 | H–H 2.51, O–H 3.22 | 1.36 | 0.87 | yes |
| split | split | −502.0008 | −486.6189 | −0.080 | O–H 0.96 | H–H 0.74, O–H 0.96 | −1.04 | 1.30 | no: it only swapped an H with the slab |
| whole | whole | −502.0466 | −486.6699 | −0.075 | O–H 0.96, O–H 0.96 | H–H 2.29, O–H 3.04 | 1.73 | 1.40 | yes |
| whole | whole | −502.0443 | −486.6776 | −0.065 | O–H 0.96, O–H 0.96 | H–H 2.30, O–H 3.23 | 1.75 | 1.23 | yes |
| whole | whole | −502.0431 | −486.6855 | −0.056 | O–H 0.96, O–H 0.96 | H–H 2.24, O–H 2.62 | 0.27 | 1.00 | yes |
| whole | whole | −501.9755 | −486.6189 | −0.055 | O–H 0.96, O–H 0.96 | H–H 2.21, O–H 2.86 | 0.86 | 0.98 | yes |
| whole | whole | −502.0263 | −486.6849 | −0.039 | O–H 0.96, O–H 0.96 | H–H 2.40, O–H 3.21 | 2.17 | 0.96 | yes |
| split | whole | −501.9597 | −486.6189 | −0.039 | O–H 0.96, O–H 0.96 | H–H 2.48, O–H 2.71 | 1.13 | 1.33 | yes |
| split | split | −501.9085 | −486.6189 | 0.012 | O–H 0.96 | H–H 0.74, O–H 0.96 | −0.25 | 1.84 | no: it only swapped an H with the slab |
| split | split | −497.7274 | −486.6189 | 4.193 | O–H 0.96 | H–H 0.95, O–H 0.97 | −3.03 | 2.53 | no: it only swapped an H with the slab |
| split | split | −497.0842 | −486.6736 | 4.891 | O–H 0.99 | O–H 0.97, H–H 1.59 | −0.64 | 1.26 | no: it only swapped an H with the slab |
| split | split | −496.2824 | −486.6189 | 5.638 | O–H 1.03 | O–H 0.94, H–H 1.57 | −2.69 | 1.11 | no: it only swapped an H with the slab |
| split | split | −495.3053 | −486.6189 | 6.616 | O–H 0.89 | O–H 1.45, H–H 1.64 | −3.26 | 0.53 | yes, though still falling |

### CO₂

| Started | Ended | Energy (eV) | E_slab (eV) | Adsorption energy (eV) | Its bonds (Å) | Closest contacts (Å) | Height (Å) | Face's largest move (Å) | Counts |
| --- | --- | --- | --- | --- | --- | --- | --- | --- | --- |
| whole | whole | −511.7113 | −486.6189 | −0.335 | C–O 1.16, C–O 1.16 | C–H 2.95, O–H 3.05 | 1.45 | 1.29 | yes |
| whole | whole | −511.6966 | −486.6189 | −0.321 | C–O 1.16, C–O 1.16 | C–H 3.05, O–H 3.10 | 2.06 | 0.86 | yes |
| whole | whole | −511.6903 | −486.6189 | −0.314 | C–O 1.16, C–O 1.16 | O–H 2.77, C–H 3.00 | 0.80 | 1.60 | yes |
| whole | whole | −511.6877 | −486.6189 | −0.312 | C–O 1.16, C–O 1.16 | C–H 2.88, O–H 2.95 | 1.22 | 0.94 | yes |
| whole | whole | −511.6738 | −486.6189 | −0.298 | C–O 1.16, C–O 1.16 | O–H 2.92, C–H 2.99 | 1.07 | 1.31 | yes |
| whole | whole | −511.6735 | −486.6189 | −0.298 | C–O 1.16, C–O 1.16 | O–H 2.87, C–H 2.98 | 1.53 | 0.60 | yes |
| whole | whole | −511.6592 | −486.6189 | −0.283 | C–O 1.16, C–O 1.16 | C–H 2.94, O–H 2.95 | 1.56 | 0.85 | yes |
| whole | whole | −511.7794 | −486.7397 | −0.283 | C–O 1.16, C–O 1.16 | O–H 3.05, C–H 3.05 | 2.04 | 1.67 | yes, though still falling |
| whole | whole | −511.7086 | −486.6692 | −0.282 | C–O 1.16, C–O 1.16 | C–H 2.94, O–H 3.03 | 1.05 | 1.18 | yes |
| whole | whole | −511.6503 | −486.6189 | −0.274 | C–O 1.16, C–O 1.16 | O–H 3.20, C–H 3.76 | 1.99 | 1.13 | yes |
| whole | whole | −511.7130 | −486.6855 | −0.270 | C–O 1.16, C–O 1.16 | O–H 3.01, C–H 3.14 | 0.95 | 1.42 | yes |
| whole | whole | −511.9166 | −487.1092 | −0.050 | C–O 1.16, C–O 1.16 | C–H 2.86, O–H 3.05 | 0.73 | 3.06 | yes, though still falling |
| whole | whole | −511.9387 | −487.1473 | −0.034 | C–O 1.16, C–O 1.16 | C–H 2.81, O–H 2.92 | 0.85 | 2.66 | yes, though still falling |
| whole | whole | −511.8707 | −487.1041 | −0.010 | C–O 1.16, C–O 1.16 | C–H 2.84, O–H 2.97 | −2.77 | 2.96 | yes, though still falling |

### CO

| Started | Ended | Energy (eV) | E_slab (eV) | Adsorption energy (eV) | Its bonds (Å) | Closest contacts (Å) | Height (Å) | Face's largest move (Å) | Counts |
| --- | --- | --- | --- | --- | --- | --- | --- | --- | --- |
| whole | whole | −502.8658 | −486.6946 | −0.132 | O–C 1.13 | C–H 3.49, O–H 3.54 | 2.36 | 1.48 | yes |
| whole | whole | −502.7826 | −486.6189 | −0.124 | O–C 1.13 | O–H 3.42, C–H 3.44 | 1.83 | 0.72 | yes |
| whole | whole | −502.8636 | −486.7019 | −0.122 | O–C 1.13 | C–H 3.45, O–H 3.74 | 2.08 | 1.53 | yes |
| whole | whole | −502.8398 | −486.6869 | −0.113 | O–C 1.13 | C–H 3.36, O–H 3.67 | 2.68 | 0.98 | yes |
| whole | whole | −502.7718 | −486.6189 | −0.113 | O–C 1.13 | O–H 3.38, C–H 3.40 | 1.50 | 0.84 | yes |
| whole | whole | −502.7701 | −486.6189 | −0.112 | O–C 1.13 | C–H 3.29, O–H 4.01 | 1.97 | 1.14 | yes |
| whole | whole | −502.8601 | −486.7139 | −0.107 | O–C 1.13 | C–H 3.57, O–H 3.60 | −2.02 | 2.33 | yes |
| whole | whole | −502.7622 | −486.6189 | −0.104 | O–C 1.13 | O–H 3.44, C–H 3.48 | 0.78 | 1.49 | yes |
| whole | whole | −502.8394 | −486.7011 | −0.099 | O–C 1.13 | C–H 3.23, O–H 3.65 | 2.83 | 1.42 | yes |
| whole | whole | −502.8139 | −486.6761 | −0.098 | O–C 1.13 | C–H 3.73, O–H 4.20 | 2.01 | 0.94 | yes |
| whole | whole | −502.7302 | −486.6189 | −0.072 | O–C 1.13 | C–H 3.50, O–H 3.53 | 1.64 | 1.08 | yes |
| whole | whole | −503.1804 | −487.1031 | −0.038 | O–C 1.13 | C–H 3.36, O–H 3.52 | 2.51 | 3.37 | yes, though still falling |
| whole | whole | −503.0354 | −487.0645 | 0.068 | O–C 1.13 | C–H 3.29, O–H 3.49 | 1.35 | 3.00 | yes, though still falling |
| whole | whole | −503.1074 | −487.1617 | 0.094 | O–C 1.13 | C–H 3.27, O–H 3.54 | −3.23 | 3.87 | yes, though still falling |

### NH₃

| Started | Ended | Energy (eV) | E_slab (eV) | Adsorption energy (eV) | Its bonds (Å) | Closest contacts (Å) | Height (Å) | Face's largest move (Å) | Counts |
| --- | --- | --- | --- | --- | --- | --- | --- | --- | --- |
| whole | whole | −507.6132 | −486.6968 | −0.140 | N–H 1.02, N–H 1.02, N–H 1.02 | H–H 2.40, N–H 2.60 | −0.02 | 2.20 | yes |
| whole | whole | −507.5920 | −486.6871 | −0.128 | N–H 1.01, N–H 1.02, N–H 1.02 | H–H 2.33, N–H 2.68 | 0.06 | 1.99 | yes |
| whole | whole | −507.6131 | −486.7237 | −0.113 | N–H 1.02, N–H 1.02, N–H 1.02 | H–H 2.37, N–H 2.75 | 0.00 | 2.51 | yes, though still falling |
| whole | whole | −507.5910 | −486.7135 | −0.101 | N–H 1.02, N–H 1.02, N–H 1.02 | H–H 2.51, N–H 2.70 | −1.81 | 2.00 | yes |
| whole | whole | −507.5863 | −486.7098 | −0.100 | N–H 1.02, N–H 1.02, N–H 1.02 | H–H 2.51, N–H 2.75 | 0.64 | 2.10 | yes, though still falling |
| whole | whole | −507.5741 | −486.7114 | −0.086 | N–H 1.01, N–H 1.02, N–H 1.02 | H–H 2.37, N–H 2.61 | 0.65 | 2.06 | yes |
| whole | whole | −507.5005 | −486.6878 | −0.036 | N–H 1.02, N–H 1.02, N–H 1.02 | H–H 2.54, N–H 2.63 | −1.48 | 1.73 | yes |
| whole | whole | −507.4089 | −486.6189 | −0.013 | N–H 1.01, N–H 1.01, N–H 1.02 | H–H 2.57, N–H 2.76 | 1.70 | 1.55 | yes |
| whole | whole | −507.4087 | −486.6189 | −0.013 | N–H 1.02, N–H 1.02, N–H 1.02 | H–H 2.58, N–H 2.93 | 0.93 | 1.05 | yes |
| whole | whole | −507.4085 | −486.6189 | −0.013 | N–H 1.01, N–H 1.01, N–H 1.01 | H–H 2.75, N–H 3.24 | 2.15 | 0.93 | yes |
| whole | whole | −507.4067 | −486.6189 | −0.011 | N–H 1.01, N–H 1.01, N–H 1.01 | H–H 2.59, N–H 2.75 | 2.26 | 1.32 | yes |
| whole | whole | −507.4493 | −486.6769 | 0.004 | N–H 1.01, N–H 1.01, N–H 1.01 | N–H 2.69, H–H 2.69 | 1.92 | 1.32 | yes |
| whole | whole | −507.6348 | −486.8633 | 0.005 | N–H 1.02, N–H 1.02, N–H 1.02 | H–H 2.49, N–H 2.67 | −2.33 | 1.80 | yes |
| whole | whole | −507.4352 | −486.7103 | 0.052 | N–H 1.01, N–H 1.01, N–H 1.01 | H–H 3.47, N–H 4.06 | 3.16 | 2.35 | yes |

For the most strongly bound try, H₂O, E = −502.3209 − (−486.6189) − (−15.3019) = −0.400 eV. The whole search took 14 minutes on a machine with 60 CPU cores.

## Result

| Molecule | PET-MAD (eV) | Closest contacts (Å) |
| --- | --- | --- |
| H₂O | −0.40 | H–H 2.27, O–H 2.64 |
| CO₂ | −0.34 | C–H 2.95, O–H 3.05 |
| NH₃ | −0.14 | H–H 2.40, N–H 2.60 |
| CO | −0.13 | C–H 3.49, O–H 3.54 |
| H₂O, split | 6.62 or lower | O–H 1.45, H–H 1.64 |

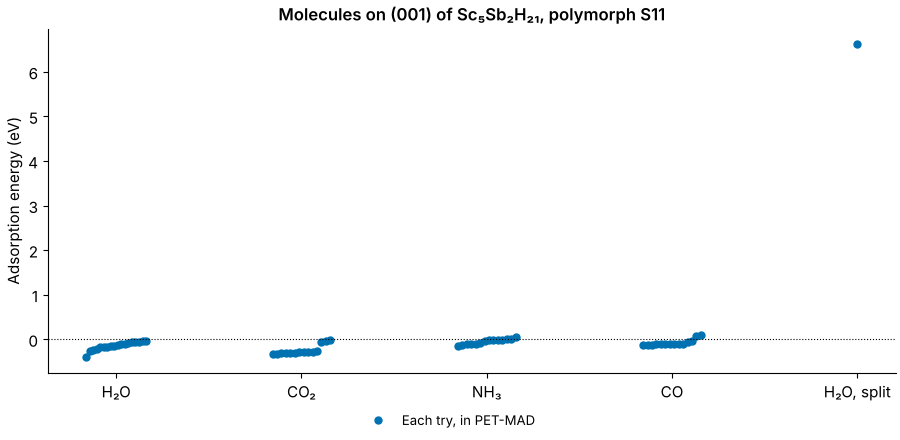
The adsorption energy at the end of each try that counts. Below zero the molecule is bound.

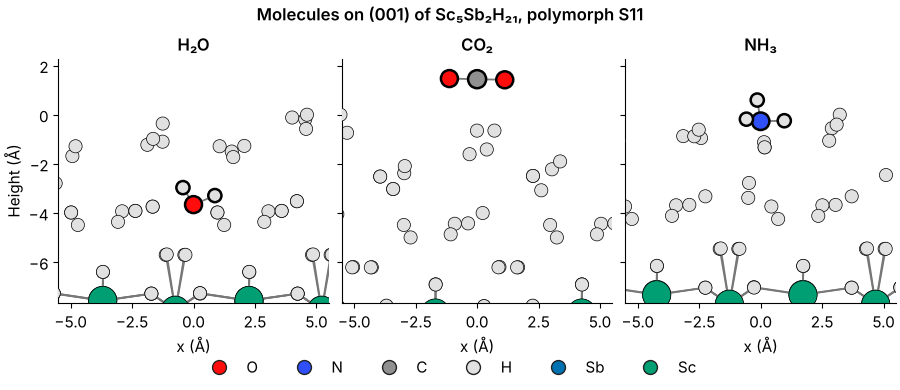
The geometries of the most strongly bound molecules in PET-MAD, seen along y, with a slice of the slab 7.2 Å deep. The molecule's atoms have heavy outlines and are drawn in front, and heights are from the face's outermost atom, which can lie outside the slice.

## Limits

These are static energies at 0 K for one molecule in each cell, with no zero-point energy or entropy. No barrier to splitting was calculated, and a search from random starts can miss the lowest site. Molecules with a spin, such as O₂, were left out, as PET-MAD has none. CO₂ was only started straight, and its lowest try stayed nearly so. Bent and bonded to the face, it might bind far more strongly. The lowest try of H₂O, split hadn't finished relaxing, so its energy is an upper bound in PET-MAD. Under H₂O an atom of the face moves 1.4 Å. Under CO₂ an atom of the face moves 1.3 Å. Under NH₃ an atom of the face moves 2.2 Å. Under CO an atom of the face moves 1.5 Å. No try has a value in DFT, so these have no error bar.

## Warnings and later runs

These are from the report's output for this calculation, and apply here too.

PET-MAD usually overbinds CO₂. On other faces, DFT bound it more weakly in 95% of 257 checks, by a median of 0.15 eV, or 28%.
